# The vibrations of PoPtO3

The nominal charges in PoPtO3 are Po +2, Pt +4 and O -2. These are the harmonic vibrations of its low states, in the open learned potential PET-MAD (pet-mad-s v1.6.0), an open potential that learned r²SCAN.

## S1, at 0.0 meV/atom

Harmonic phonons, in a supercell of 80 atoms: the mean frequency is 9.20 THz and the highest 18.77 THz.
At Γ, in THz: 0.00 0.00 0.00 1.68 1.81 1.88 1.90 2.16 2.25 2.68 3.07 3.13 3.43 3.60 3.63 3.66 3.72 4.32 4.50 4.77 4.78 4.92 4.95 5.23 5.30 5.40 6.06 6.28 6.37 6.38 6.86 7.41 8.64 9.36 11.46 11.62 11.70 12.74 13.54 14.29 14.60 14.61 14.64 15.32 15.35 15.39 15.47 15.57 16.07 16.21 16.70 16.85 17.19 17.34 17.38 17.47 18.06 18.40 18.47 18.74
At the few wave vectors tested for instability, no mode lies below 0.3i THz.
The zero-point energy is 57.1 meV/atom. The vibrational free energy is 17.1 meV/atom at 300 K and -229.7 at 900 K, with entropies of 3.04 and 6.05 k per atom.

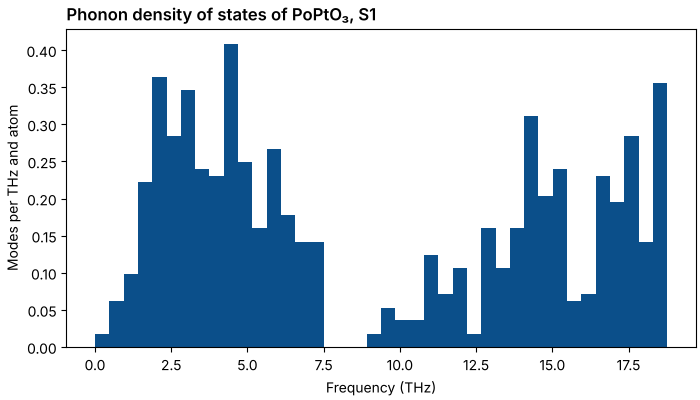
The harmonic phonon density of states of S1, from a supercell of 80 atoms in the learned potential. The mean frequency is 9.20 THz and the highest 18.77 THz.
